# Local structure and the atoms' vibrations: Er3Bi8Sb, polymorph F1

Er3Bi8Sb is treated as an alloy, with no charges.

The phonons here are calculated in the learned interatomic potential that was used for the structure search.

Total scattering and X-ray absorption fine structure see distances between atoms, blurred by vibration. Neighbours tend to move together, so the blur is less than their separate motions would give. For two atoms joined by the unit vector d, the mean square relative displacement is σ² = d·U₁·d + d·U₂·d − 2⟨(d·u₁)(d·u₂)⟩, where U is an atom's own mean square displacement and the last term is summed over all the phonons with their phases.

Polymorph F1 is an ensemble of orderings. This covers ordering F1-1 (Cm, 24 atoms) and ordering F1-9 (P1, 48 atoms), which stand for 81% and 19% of its weight at 300 K, each for itself and for any uncalculated orderings that are assigned to it.

## Ordering F1-1

The phonons are the learned potential's, from a supercell of 1248 atoms and a mesh of 18×8×4 wave vectors. Distances are those of its static structure, with no thermal expansion.

### Near contacts

Each row is a set of contacts that symmetry makes equal, in the first shell of its two elements. Two elements are listed if their shortest distance is within 1.25 times the larger of their nearest-neighbour distances. A shell ends at the widest gap in their distances that begins within 1.35 times the shortest. σ² is in Å². The last column is the share of the two atoms' separate motion at 300 K that their moving together removes.

| Pair | Length (Å) | In the primitive cell | σ² at 20 K | σ² at 100 K | σ² at 200 K | σ² at 300 K | σ² at 450 K | σ² at 600 K | Correlation |
| --- | --- | --- | --- | --- | --- | --- | --- | --- | --- |
| Er–Sb | 3.049 | 4 | 0.0019 | 0.0028 | 0.0049 | 0.0071 | 0.0104 | 0.0139 | 63% |
| Er–Sb | 3.096 | 4 | 0.0020 | 0.0030 | 0.0051 | 0.0075 | 0.0110 | 0.0147 | 59% |
| Er–Sb | 3.156 | 2 | 0.0022 | 0.0036 | 0.0063 | 0.0093 | 0.0138 | 0.0183 | 50% |
| Bi–Sb | 3.333 | 4 | 0.0027 | 0.0056 | 0.0105 | 0.0156 | 0.0233 | 0.0309 | 33% |
| Bi–Sb | 3.911 | 2 | 0.0027 | 0.0059 | 0.0111 | 0.0165 | 0.0246 | 0.0327 | 26% |
| Bi–Sb | 4.022 | 4 | 0.0026 | 0.0052 | 0.0096 | 0.0141 | 0.0211 | 0.0280 | 27% |
| Bi–Sb | 4.059 | 2 | 0.0025 | 0.0049 | 0.0091 | 0.0135 | 0.0201 | 0.0267 | 26% |
| Bi–Sb | 4.228 | 2 | 0.0029 | 0.0066 | 0.0125 | 0.0185 | 0.0276 | 0.0367 | 22% |
| Bi–Sb | 4.338 | 2 | 0.0025 | 0.0053 | 0.0099 | 0.0146 | 0.0217 | 0.0289 | 26% |
| Er–Bi | 3.140 | 4 | 0.0018 | 0.0031 | 0.0056 | 0.0082 | 0.0121 | 0.0161 | 64% |
| Er–Bi | 3.144 | 4 | 0.0018 | 0.0030 | 0.0054 | 0.0079 | 0.0117 | 0.0156 | 61% |
| Er–Bi | 3.162 | 2 | 0.0017 | 0.0030 | 0.0054 | 0.0079 | 0.0117 | 0.0155 | 54% |
| Er–Bi | 3.164 | 2 | 0.0019 | 0.0033 | 0.0060 | 0.0088 | 0.0130 | 0.0173 | 62% |
| Er–Bi | 3.187 | 4 | 0.0019 | 0.0033 | 0.0059 | 0.0087 | 0.0129 | 0.0171 | 55% |
| Er–Bi | 3.217 | 4 | 0.0019 | 0.0033 | 0.0060 | 0.0089 | 0.0132 | 0.0176 | 51% |
| Er–Bi | 3.220 | 4 | 0.0019 | 0.0033 | 0.0061 | 0.0089 | 0.0133 | 0.0176 | 55% |
| Er–Bi | 3.310 | 2 | 0.0020 | 0.0040 | 0.0073 | 0.0108 | 0.0161 | 0.0215 | 46% |
| Er–Bi | 3.340 | 2 | 0.0022 | 0.0046 | 0.0086 | 0.0127 | 0.0189 | 0.0252 | 41% |
| Er–Bi | 3.384 | 4 | 0.0024 | 0.0051 | 0.0096 | 0.0143 | 0.0213 | 0.0283 | 38% |
| Er–Bi | 3.453 | 4 | 0.0029 | 0.0072 | 0.0137 | 0.0204 | 0.0305 | 0.0406 | 34% |
| Er–Bi | 3.510 | 2 | 0.0030 | 0.0077 | 0.0148 | 0.0220 | 0.0329 | 0.0438 | 28% |
| Er–Bi | 3.525 | 2 | 0.0034 | 0.0093 | 0.0181 | 0.0269 | 0.0402 | 0.0536 | 29% |
| Er–Bi | 3.528 | 2 | 0.0029 | 0.0074 | 0.0141 | 0.0210 | 0.0314 | 0.0418 | 20% |
| Er–Bi | 3.569 | 2 | 0.0029 | 0.0074 | 0.0141 | 0.0210 | 0.0314 | 0.0418 | 22% |
| Er–Bi | 3.607 | 2 | 0.0033 | 0.0091 | 0.0175 | 0.0261 | 0.0390 | 0.0519 | 33% |
| Bi–Bi | 3.141 | 4 | 0.0018 | 0.0033 | 0.0061 | 0.0090 | 0.0134 | 0.0178 | 68% |
| Bi–Bi | 3.181 | 4 | 0.0023 | 0.0052 | 0.0098 | 0.0146 | 0.0218 | 0.0290 | 56% |
| Bi–Bi | 3.189 | 4 | 0.0020 | 0.0040 | 0.0075 | 0.0110 | 0.0164 | 0.0219 | 62% |
| Bi–Bi | 3.237 | 2 | 0.0025 | 0.0056 | 0.0106 | 0.0157 | 0.0235 | 0.0313 | 61% |
| Bi–Bi | 3.307 | 2 | 0.0020 | 0.0042 | 0.0077 | 0.0115 | 0.0171 | 0.0227 | 54% |
| Bi–Bi | 3.338 | 2 | 0.0027 | 0.0068 | 0.0131 | 0.0195 | 0.0291 | 0.0388 | 47% |
| Bi–Bi | 3.367 | 4 | 0.0046 | 0.0155 | 0.0305 | 0.0456 | 0.0683 | 0.0910 | 39% |
| Bi–Bi | 3.377 | 4 | 0.0032 | 0.0086 | 0.0167 | 0.0248 | 0.0371 | 0.0495 | 33% |
| Bi–Bi | 3.401 | 4 | 0.0031 | 0.0086 | 0.0167 | 0.0249 | 0.0372 | 0.0496 | 47% |
| Bi–Bi | 3.569 | 4 | 0.0033 | 0.0093 | 0.0180 | 0.0269 | 0.0402 | 0.0535 | 29% |
| Bi–Bi | 3.641 | 4 | 0.0032 | 0.0089 | 0.0172 | 0.0257 | 0.0384 | 0.0511 | 22% |
| Bi–Bi | 3.743 | 2 | 0.0025 | 0.0061 | 0.0117 | 0.0174 | 0.0260 | 0.0347 | 33% |
| Bi–Bi | 3.813 | 4 | 0.0025 | 0.0060 | 0.0115 | 0.0170 | 0.0255 | 0.0339 | 30% |
| Bi–Bi | 3.915 | 2 | 0.0031 | 0.0087 | 0.0168 | 0.0251 | 0.0376 | 0.0500 | 27% |

Where a shell is narrow, a measurement sees its thermal σ² and the static variance of its lengths added together. By kind, and split at any gap of over 0.2 Å, these are:

| Pair | Contacts in the primitive cell | Mean length (Å) | Static variance (Å²) | Thermal σ² at 20 K (Å²) | At 300 K | Range of lengths (Å) | Range of σ² at 300 K |
| --- | --- | --- | --- | --- | --- | --- | --- |
| Er–Sb | 10 | 3.089 | 0.0016 | 0.0020 | 0.0077 | 3.049 to 3.156 | 0.0071 to 0.0093 |
| Bi–Sb from 3.33 Å | 4 | 3.333 | 0.0000 | 0.0027 | 0.0156 | 3.333 to 3.333 | 0.0156 to 0.0156 |
| Bi–Sb from 3.91 Å | 12 | 4.097 | 0.0204 | 0.0026 | 0.0152 | 3.911 to 4.338 | 0.0135 to 0.0185 |
| Er–Bi | 46 | 3.313 | 0.0244 | 0.0023 | 0.0136 | 3.140 to 3.607 | 0.0079 to 0.0269 |
| Bi–Bi | 46 | 3.430 | 0.0538 | 0.0028 | 0.0212 | 3.141 to 3.915 | 0.0090 to 0.0456 |

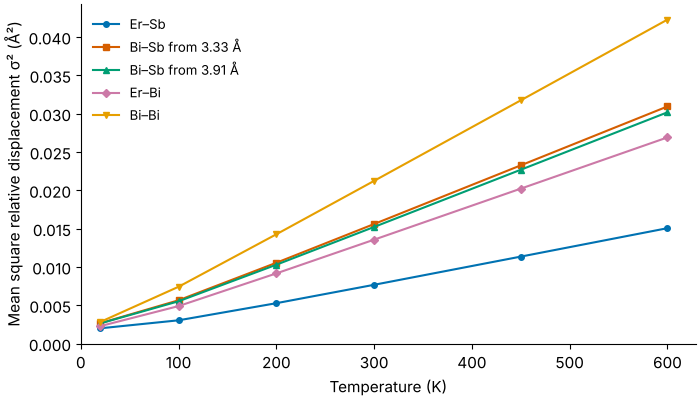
The mean σ² of each kind of near contact in ordering F1-1. A stiff bond has a small value that rises slowly.

### Pair distribution

Every pair within 13.5 Å adds a Gaussian of variance σ² at its distance. With ρᵢⱼ(r) the pairs of two elements per Å and per atom, each counted from both of its atoms, ρ the atoms per Å³ and w an element's weight, G(r) = Σ wᵢ·wⱼ·ρᵢⱼ(r)/(⟨w⟩²·r) − 4πr·ρ. Here ρ = 1/30.128. For X-rays w is taken as the atomic number, and for neutrons it is the natural element's scattering length in pymatgen's table. At 300 K, in 1/Å²:

| r (Å) | X-rays | neutrons |
| --- | --- | --- |
| 1.20 | −0.50 | −0.50 |
| 1.30 | −0.54 | −0.54 |
| 1.40 | −0.58 | −0.58 |
| 1.50 | −0.63 | −0.63 |
| 1.60 | −0.67 | −0.67 |
| 1.70 | −0.71 | −0.71 |
| 1.80 | −0.75 | −0.75 |
| 1.90 | −0.79 | −0.79 |
| 2.00 | −0.83 | −0.83 |
| 2.10 | −0.88 | −0.88 |
| 2.20 | −0.92 | −0.92 |
| 2.30 | −0.96 | −0.96 |
| 2.40 | −1.00 | −1.00 |
| 2.50 | −1.04 | −1.04 |
| 2.60 | −1.08 | −1.08 |
| 2.70 | −1.12 | −1.12 |
| 2.80 | −1.15 | −1.15 |
| 2.90 | −0.97 | −0.96 |
| 3.00 | 0.28 | 0.33 |
| 3.10 | 2.94 | 3.03 |
| 3.20 | 4.12 | 4.18 |
| 3.30 | 2.92 | 2.93 |
| 3.40 | 1.76 | 1.74 |
| 3.50 | 1.00 | 0.98 |
| 3.60 | 0.38 | 0.36 |
| 3.70 | −0.07 | −0.10 |
| 3.80 | −0.37 | −0.40 |
| 3.90 | −0.49 | −0.51 |
| 4.00 | −0.37 | −0.37 |
| 4.10 | −0.01 | −0.01 |
| 4.20 | 0.42 | 0.42 |
| 4.30 | 0.47 | 0.48 |
| 4.40 | −0.04 | −0.03 |
| 4.50 | −0.68 | −0.68 |
| 4.60 | −1.07 | −1.09 |
| 4.70 | −1.17 | −1.20 |
| 4.80 | −1.13 | −1.17 |
| 4.90 | −1.11 | −1.15 |
| 5.00 | −1.10 | −1.15 |
| 5.10 | −0.97 | −1.01 |
| 5.20 | −0.59 | −0.60 |
| 5.30 | −0.01 | 0.02 |
| 5.40 | 0.46 | 0.53 |
| 5.50 | 0.61 | 0.70 |
| 5.60 | 0.56 | 0.63 |
| 5.70 | 0.47 | 0.52 |
| 5.80 | 0.35 | 0.41 |
| 5.90 | 0.26 | 0.31 |
| 6.00 | 0.32 | 0.32 |
| 6.10 | 0.29 | 0.28 |
| 6.20 | −0.05 | −0.06 |
| 6.30 | −0.32 | −0.33 |
| 6.40 | −0.24 | −0.28 |
| 6.50 | −0.04 | −0.09 |
| 6.60 | 0.32 | 0.27 |
| 6.70 | 1.03 | 1.02 |
| 6.80 | 1.65 | 1.66 |
| 6.90 | 1.56 | 1.56 |
| 7.00 | 0.95 | 0.92 |
| 7.10 | 0.23 | 0.20 |
| 7.20 | −0.39 | −0.41 |
| 7.30 | −0.80 | −0.79 |
| 7.40 | −0.90 | −0.89 |
| 7.50 | −0.89 | −0.89 |
| 7.60 | −0.91 | −0.93 |
| 7.70 | −0.87 | −0.91 |
| 7.80 | −0.78 | −0.83 |
| 7.90 | −0.73 | −0.78 |
| 8.00 | −0.65 | −0.68 |

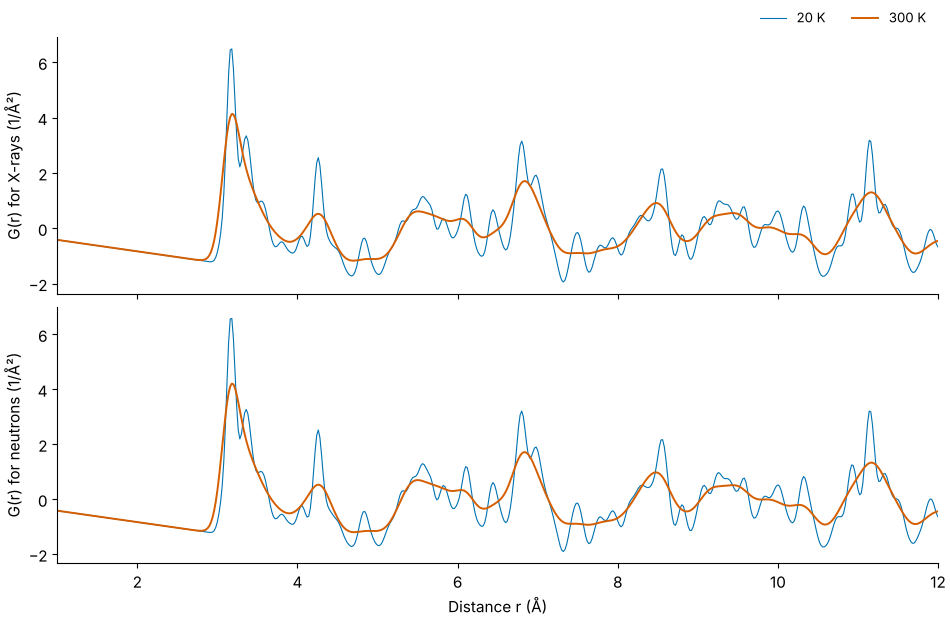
The reduced pair distribution function of ordering F1-1 at 20 and 300 K, weighted for X-rays and for neutrons. The peaks' widths come from harmonic vibration alone, with no instrument's blur.

### Kinetic energies and isotopes

An atom's kinetic energy K is half of its share of every mode's energy, and its mean force constant is its mass times its mean square angular frequency. K exceeds the classical 3kT/2 by an amount that, when hot, goes as the force constant over the mass, so among one element's sites the stiffest draws the heavy isotopes most. Modes too soft to count elsewhere are given their classical energy here. For a nominal isotope one unit heavier than the element's mean mass m, whether or not it has one, ln β = (K/kT − 3/2)/(m + 1), to first order in the mass. For the first site below at 300 K that is (39.764/25.852 − 1.5)/(121.76 + 1) = 0.31×10⁻³. Between two phases at equilibrium the difference of their 1000 ln β is the vibrational part of the fractionation, per thousand. In the heaviest elements the nucleus's size matters more.

| Element | Atoms | Nearest neighbour (Å) | K at 20 K (meV) | K at 300 K | K at 600 K | Force constant (N/m) | 1000 ln β at 300 K | At 600 K |
| --- | --- | --- | --- | --- | --- | --- | --- | --- |
| Sb | 2 | 3.049 | 10.350 | 39.764 | 78.052 | 96 | 0.31 | 0.08 |
| Er | 2 | 3.140 | 8.020 | 39.385 | 77.861 | 81 | 0.14 | 0.04 |
| Er | 2 | 3.096 | 8.791 | 39.493 | 77.915 | 95 | 0.16 | 0.04 |
| Er | 2 | 3.049 | 8.750 | 39.495 | 77.916 | 96 | 0.16 | 0.04 |
| Bi | 2 | 3.141 | 7.621 | 39.315 | 77.825 | 89 | 0.10 | 0.02 |
| Bi | 2 | 3.164 | 7.223 | 39.266 | 77.800 | 81 | 0.09 | 0.02 |
| Bi | 2 | 3.181 | 5.231 | 39.015 | 77.675 | 39 | 0.04 | 0.01 |
| Bi | 2 | 3.237 | 5.074 | 38.991 | 77.663 | 35 | 0.04 | 0.01 |
| Bi | 2 | 3.189 | 5.620 | 39.052 | 77.693 | 46 | 0.05 | 0.01 |
| Bi | 2 | 3.140 | 7.402 | 39.290 | 77.813 | 85 | 0.09 | 0.02 |
| Bi | 2 | 3.141 | 6.126 | 39.114 | 77.724 | 56 | 0.06 | 0.02 |
| Bi | 1 | 3.367 | 4.790 | 38.964 | 77.649 | 31 | 0.03 | 0.01 |
| Bi | 1 | 3.144 | 7.148 | 39.268 | 77.802 | 82 | 0.09 | 0.02 |

## Ordering F1-9

The phonons are the learned potential's, from a supercell of 1440 atoms and a mesh of 10×8×4 wave vectors. Distances are those of its static structure, with no thermal expansion.

### Near contacts

Each row is a set of contacts that symmetry makes equal, in the first shell of its two elements. Two elements are listed if their shortest distance is within 1.25 times the larger of their nearest-neighbour distances. A shell ends at the widest gap in their distances that begins within 1.35 times the shortest. σ² is in Å². The last column is the share of the two atoms' separate motion at 300 K that their moving together removes.

| Pair | Length (Å) | In the primitive cell | σ² at 20 K | σ² at 100 K | σ² at 200 K | σ² at 300 K | σ² at 450 K | σ² at 600 K | Correlation |
| --- | --- | --- | --- | --- | --- | --- | --- | --- | --- |
| Er–Sb | 3.045 | 1 | 0.0019 | 0.0028 | 0.0048 | 0.0070 | 0.0104 | 0.0137 | 63% |
| Er–Sb | 3.048 | 1 | 0.0019 | 0.0028 | 0.0049 | 0.0071 | 0.0105 | 0.0139 | 63% |
| Er–Sb | 3.049 | 1 | 0.0019 | 0.0029 | 0.0049 | 0.0071 | 0.0106 | 0.0140 | 64% |
| Er–Sb | 3.049 | 1 | 0.0019 | 0.0029 | 0.0049 | 0.0071 | 0.0105 | 0.0139 | 63% |
| Er–Sb | 3.051 | 1 | 0.0019 | 0.0029 | 0.0049 | 0.0072 | 0.0106 | 0.0141 | 63% |
| Er–Sb | 3.054 | 1 | 0.0020 | 0.0029 | 0.0050 | 0.0073 | 0.0107 | 0.0142 | 63% |
| Er–Sb | 3.089 | 1 | 0.0019 | 0.0029 | 0.0050 | 0.0072 | 0.0107 | 0.0142 | 59% |
| Er–Sb | 3.090 | 1 | 0.0020 | 0.0029 | 0.0051 | 0.0074 | 0.0109 | 0.0145 | 59% |
| Er–Sb | 3.094 | 1 | 0.0020 | 0.0030 | 0.0051 | 0.0074 | 0.0110 | 0.0146 | 59% |
| Er–Sb | 3.100 | 1 | 0.0020 | 0.0030 | 0.0052 | 0.0076 | 0.0113 | 0.0150 | 59% |
| Er–Sb | 3.116 | 1 | 0.0020 | 0.0031 | 0.0054 | 0.0078 | 0.0115 | 0.0153 | 57% |
| Er–Sb | 3.122 | 1 | 0.0020 | 0.0031 | 0.0055 | 0.0080 | 0.0118 | 0.0157 | 56% |
| Er–Sb | 3.131 | 1 | 0.0021 | 0.0033 | 0.0057 | 0.0084 | 0.0124 | 0.0165 | 52% |
| Er–Sb | 3.150 | 1 | 0.0022 | 0.0035 | 0.0062 | 0.0091 | 0.0135 | 0.0179 | 50% |
| Er–Sb | 3.151 | 1 | 0.0022 | 0.0036 | 0.0063 | 0.0093 | 0.0137 | 0.0182 | 51% |
| Er–Sb | 3.182 | 1 | 0.0022 | 0.0035 | 0.0062 | 0.0091 | 0.0135 | 0.0179 | 48% |
| Er–Sb | 3.184 | 1 | 0.0022 | 0.0036 | 0.0063 | 0.0092 | 0.0136 | 0.0181 | 48% |
| Er–Sb | 3.187 | 1 | 0.0023 | 0.0039 | 0.0070 | 0.0102 | 0.0152 | 0.0201 | 46% |
| Er–Sb | 3.305 | 1 | 0.0026 | 0.0050 | 0.0092 | 0.0135 | 0.0201 | 0.0267 | 39% |
| Bi–Sb | 3.080 | 1 | 0.0021 | 0.0036 | 0.0065 | 0.0096 | 0.0142 | 0.0189 | 65% |
| Bi–Sb | 3.082 | 1 | 0.0021 | 0.0036 | 0.0065 | 0.0096 | 0.0142 | 0.0189 | 65% |
| Bi–Sb | 3.275 | 1 | 0.0024 | 0.0047 | 0.0087 | 0.0128 | 0.0191 | 0.0254 | 47% |
| Bi–Sb | 3.278 | 1 | 0.0024 | 0.0047 | 0.0087 | 0.0128 | 0.0190 | 0.0253 | 48% |
| Bi–Sb | 3.316 | 1 | 0.0026 | 0.0055 | 0.0102 | 0.0151 | 0.0226 | 0.0300 | 35% |
| Bi–Sb | 3.326 | 1 | 0.0026 | 0.0056 | 0.0104 | 0.0154 | 0.0229 | 0.0305 | 34% |
| Bi–Sb | 3.327 | 1 | 0.0026 | 0.0056 | 0.0104 | 0.0154 | 0.0229 | 0.0305 | 34% |
| Bi–Sb | 3.332 | 1 | 0.0027 | 0.0056 | 0.0105 | 0.0155 | 0.0231 | 0.0307 | 34% |
| Bi–Sb | 3.334 | 1 | 0.0027 | 0.0057 | 0.0106 | 0.0158 | 0.0235 | 0.0313 | 33% |
| Bi–Sb | 3.346 | 1 | 0.0027 | 0.0057 | 0.0106 | 0.0157 | 0.0234 | 0.0312 | 32% |
| Er–Bi | 3.092 | 1 | 0.0017 | 0.0027 | 0.0048 | 0.0071 | 0.0105 | 0.0140 | 63% |
| Er–Bi | 3.095 | 1 | 0.0017 | 0.0028 | 0.0049 | 0.0072 | 0.0107 | 0.0142 | 63% |
| Er–Bi | 3.127 | 1 | 0.0017 | 0.0028 | 0.0050 | 0.0073 | 0.0108 | 0.0144 | 60% |
| Er–Bi | 3.131 | 1 | 0.0017 | 0.0028 | 0.0050 | 0.0073 | 0.0108 | 0.0144 | 57% |
| Er–Bi | 3.133 | 1 | 0.0018 | 0.0030 | 0.0055 | 0.0080 | 0.0119 | 0.0158 | 64% |
| Er–Bi | 3.136 | 1 | 0.0018 | 0.0031 | 0.0055 | 0.0081 | 0.0120 | 0.0159 | 64% |
| Er–Bi | 3.137 | 1 | 0.0018 | 0.0031 | 0.0055 | 0.0081 | 0.0120 | 0.0160 | 64% |
| Er–Bi | 3.137 | 1 | 0.0017 | 0.0029 | 0.0051 | 0.0075 | 0.0112 | 0.0148 | 59% |
| Er–Bi | 3.141 | 1 | 0.0018 | 0.0031 | 0.0056 | 0.0082 | 0.0121 | 0.0161 | 63% |
| Er–Bi | 3.141 | 1 | 0.0018 | 0.0031 | 0.0056 | 0.0082 | 0.0122 | 0.0162 | 63% |
| Er–Bi | 3.142 | 1 | 0.0018 | 0.0030 | 0.0054 | 0.0079 | 0.0117 | 0.0155 | 61% |
| Er–Bi | 3.143 | 1 | 0.0018 | 0.0030 | 0.0054 | 0.0079 | 0.0117 | 0.0156 | 61% |
| Er–Bi | 3.144 | 1 | 0.0018 | 0.0030 | 0.0054 | 0.0079 | 0.0117 | 0.0156 | 61% |
| Er–Bi | 3.145 | 1 | 0.0018 | 0.0030 | 0.0054 | 0.0080 | 0.0118 | 0.0157 | 61% |
| Er–Bi | 3.145 | 1 | 0.0018 | 0.0030 | 0.0054 | 0.0079 | 0.0118 | 0.0157 | 61% |
| Er–Bi | 3.147 | 1 | 0.0018 | 0.0030 | 0.0054 | 0.0080 | 0.0118 | 0.0157 | 61% |
| Er–Bi | 3.148 | 1 | 0.0018 | 0.0030 | 0.0055 | 0.0080 | 0.0119 | 0.0158 | 61% |
| Er–Bi | 3.149 | 1 | 0.0018 | 0.0032 | 0.0057 | 0.0084 | 0.0125 | 0.0166 | 63% |
| Er–Bi | 3.149 | 1 | 0.0018 | 0.0030 | 0.0055 | 0.0080 | 0.0119 | 0.0158 | 61% |
| Er–Bi | 3.149 | 1 | 0.0018 | 0.0032 | 0.0057 | 0.0084 | 0.0124 | 0.0165 | 63% |
| Er–Bi | 3.150 | 1 | 0.0018 | 0.0032 | 0.0058 | 0.0085 | 0.0126 | 0.0168 | 63% |
| Er–Bi | 3.150 | 1 | 0.0018 | 0.0032 | 0.0057 | 0.0084 | 0.0125 | 0.0166 | 63% |
| Er–Bi | 3.163 | 1 | 0.0018 | 0.0031 | 0.0056 | 0.0082 | 0.0121 | 0.0161 | 57% |
| Er–Bi | 3.164 | 1 | 0.0018 | 0.0030 | 0.0055 | 0.0080 | 0.0119 | 0.0158 | 54% |
| Er–Bi | 3.164 | 1 | 0.0018 | 0.0033 | 0.0059 | 0.0087 | 0.0130 | 0.0173 | 62% |
| Er–Bi | 3.166 | 1 | 0.0019 | 0.0033 | 0.0060 | 0.0089 | 0.0132 | 0.0175 | 61% |
| Er–Bi | 3.167 | 1 | 0.0019 | 0.0033 | 0.0060 | 0.0088 | 0.0131 | 0.0175 | 62% |
| Er–Bi | 3.168 | 1 | 0.0018 | 0.0030 | 0.0055 | 0.0080 | 0.0119 | 0.0158 | 53% |
| Er–Bi | 3.170 | 1 | 0.0017 | 0.0030 | 0.0053 | 0.0078 | 0.0116 | 0.0154 | 56% |
| Er–Bi | 3.180 | 1 | 0.0018 | 0.0032 | 0.0058 | 0.0085 | 0.0126 | 0.0167 | 55% |
| Er–Bi | 3.185 | 1 | 0.0018 | 0.0032 | 0.0058 | 0.0086 | 0.0127 | 0.0169 | 55% |
| Er–Bi | 3.185 | 1 | 0.0019 | 0.0033 | 0.0059 | 0.0087 | 0.0129 | 0.0172 | 55% |
| Er–Bi | 3.185 | 1 | 0.0018 | 0.0032 | 0.0059 | 0.0086 | 0.0128 | 0.0170 | 55% |
| Er–Bi | 3.190 | 1 | 0.0018 | 0.0031 | 0.0056 | 0.0082 | 0.0122 | 0.0162 | 58% |
| Er–Bi | 3.199 | 1 | 0.0018 | 0.0032 | 0.0058 | 0.0085 | 0.0126 | 0.0167 | 52% |
| Er–Bi | 3.200 | 1 | 0.0018 | 0.0032 | 0.0057 | 0.0084 | 0.0125 | 0.0166 | 57% |
| Er–Bi | 3.203 | 1 | 0.0018 | 0.0032 | 0.0058 | 0.0085 | 0.0127 | 0.0168 | 52% |
| Er–Bi | 3.205 | 1 | 0.0019 | 0.0034 | 0.0062 | 0.0091 | 0.0135 | 0.0179 | 53% |
| Er–Bi | 3.208 | 1 | 0.0019 | 0.0034 | 0.0063 | 0.0092 | 0.0137 | 0.0182 | 53% |
| Er–Bi | 3.211 | 1 | 0.0019 | 0.0034 | 0.0063 | 0.0092 | 0.0137 | 0.0182 | 52% |
| Er–Bi | 3.219 | 1 | 0.0020 | 0.0038 | 0.0069 | 0.0102 | 0.0152 | 0.0202 | 48% |
| Er–Bi | 3.220 | 1 | 0.0019 | 0.0033 | 0.0061 | 0.0089 | 0.0133 | 0.0176 | 55% |
| Er–Bi | 3.221 | 1 | 0.0019 | 0.0033 | 0.0060 | 0.0089 | 0.0132 | 0.0176 | 50% |
| Er–Bi | 3.223 | 1 | 0.0019 | 0.0034 | 0.0061 | 0.0090 | 0.0134 | 0.0178 | 49% |
| Er–Bi | 3.224 | 1 | 0.0019 | 0.0034 | 0.0061 | 0.0090 | 0.0134 | 0.0178 | 55% |
| Er–Bi | 3.226 | 1 | 0.0019 | 0.0034 | 0.0062 | 0.0091 | 0.0135 | 0.0179 | 54% |
| Er–Bi | 3.230 | 1 | 0.0019 | 0.0034 | 0.0062 | 0.0092 | 0.0137 | 0.0182 | 53% |
| Er–Bi | 3.234 | 1 | 0.0019 | 0.0035 | 0.0063 | 0.0093 | 0.0139 | 0.0184 | 49% |
| Er–Bi | 3.235 | 1 | 0.0019 | 0.0035 | 0.0063 | 0.0092 | 0.0138 | 0.0183 | 54% |
| Er–Bi | 3.237 | 1 | 0.0019 | 0.0035 | 0.0064 | 0.0094 | 0.0139 | 0.0185 | 53% |
| Er–Bi | 3.302 | 1 | 0.0021 | 0.0042 | 0.0077 | 0.0114 | 0.0170 | 0.0226 | 46% |
| Er–Bi | 3.305 | 1 | 0.0021 | 0.0042 | 0.0077 | 0.0114 | 0.0170 | 0.0226 | 46% |
| Er–Bi | 3.314 | 1 | 0.0022 | 0.0044 | 0.0082 | 0.0121 | 0.0181 | 0.0240 | 46% |
| Er–Bi | 3.326 | 1 | 0.0021 | 0.0041 | 0.0076 | 0.0112 | 0.0166 | 0.0221 | 44% |
| Er–Bi | 3.327 | 1 | 0.0020 | 0.0040 | 0.0075 | 0.0110 | 0.0164 | 0.0218 | 44% |
| Er–Bi | 3.328 | 1 | 0.0021 | 0.0041 | 0.0076 | 0.0112 | 0.0167 | 0.0222 | 43% |
| Er–Bi | 3.330 | 1 | 0.0021 | 0.0042 | 0.0077 | 0.0114 | 0.0169 | 0.0225 | 43% |
| Er–Bi | 3.343 | 1 | 0.0022 | 0.0046 | 0.0087 | 0.0128 | 0.0191 | 0.0254 | 41% |
| Er–Bi | 3.348 | 1 | 0.0023 | 0.0048 | 0.0089 | 0.0131 | 0.0196 | 0.0260 | 42% |
| Er–Bi | 3.360 | 1 | 0.0023 | 0.0049 | 0.0093 | 0.0137 | 0.0205 | 0.0272 | 41% |
| Er–Bi | 3.364 | 1 | 0.0024 | 0.0050 | 0.0094 | 0.0139 | 0.0207 | 0.0275 | 41% |
| Er–Bi | 3.365 | 1 | 0.0023 | 0.0049 | 0.0092 | 0.0137 | 0.0204 | 0.0271 | 41% |
| Er–Bi | 3.380 | 1 | 0.0024 | 0.0051 | 0.0096 | 0.0142 | 0.0211 | 0.0281 | 39% |
| Er–Bi | 3.384 | 1 | 0.0024 | 0.0051 | 0.0096 | 0.0143 | 0.0213 | 0.0283 | 38% |
| Er–Bi | 3.404 | 1 | 0.0024 | 0.0053 | 0.0100 | 0.0148 | 0.0220 | 0.0293 | 37% |
| Er–Bi | 3.444 | 1 | 0.0029 | 0.0071 | 0.0135 | 0.0200 | 0.0299 | 0.0399 | 35% |
| Er–Bi | 3.450 | 1 | 0.0027 | 0.0063 | 0.0120 | 0.0178 | 0.0266 | 0.0354 | 29% |
| Er–Bi | 3.452 | 1 | 0.0029 | 0.0072 | 0.0138 | 0.0206 | 0.0307 | 0.0409 | 33% |
| Er–Bi | 3.454 | 1 | 0.0029 | 0.0073 | 0.0139 | 0.0207 | 0.0309 | 0.0411 | 33% |
| Er–Bi | 3.456 | 1 | 0.0029 | 0.0072 | 0.0139 | 0.0206 | 0.0308 | 0.0410 | 33% |
| Er–Bi | 3.456 | 1 | 0.0030 | 0.0073 | 0.0140 | 0.0209 | 0.0312 | 0.0415 | 33% |
| Er–Bi | 3.457 | 1 | 0.0030 | 0.0074 | 0.0141 | 0.0209 | 0.0313 | 0.0417 | 33% |
| Er–Bi | 3.461 | 1 | 0.0030 | 0.0073 | 0.0140 | 0.0209 | 0.0312 | 0.0415 | 32% |
| Er–Bi | 3.463 | 1 | 0.0027 | 0.0064 | 0.0121 | 0.0180 | 0.0269 | 0.0358 | 28% |
| Er–Bi | 3.471 | 1 | 0.0028 | 0.0068 | 0.0129 | 0.0192 | 0.0286 | 0.0381 | 25% |
| Er–Bi | 3.473 | 1 | 0.0030 | 0.0075 | 0.0144 | 0.0215 | 0.0321 | 0.0427 | 31% |
| Er–Bi | 3.500 | 1 | 0.0030 | 0.0076 | 0.0145 | 0.0216 | 0.0322 | 0.0429 | 30% |
| Er–Bi | 3.500 | 1 | 0.0030 | 0.0075 | 0.0144 | 0.0215 | 0.0321 | 0.0427 | 29% |
| Er–Bi | 3.501 | 1 | 0.0028 | 0.0067 | 0.0127 | 0.0189 | 0.0282 | 0.0375 | 28% |
| Er–Bi | 3.503 | 1 | 0.0030 | 0.0076 | 0.0146 | 0.0218 | 0.0326 | 0.0434 | 29% |
| Er–Bi | 3.507 | 1 | 0.0029 | 0.0072 | 0.0137 | 0.0204 | 0.0305 | 0.0406 | 22% |
| Er–Bi | 3.509 | 1 | 0.0030 | 0.0077 | 0.0148 | 0.0220 | 0.0329 | 0.0438 | 29% |
| Er–Bi | 3.521 | 1 | 0.0034 | 0.0093 | 0.0181 | 0.0269 | 0.0402 | 0.0536 | 29% |
| Er–Bi | 3.522 | 1 | 0.0034 | 0.0093 | 0.0180 | 0.0268 | 0.0401 | 0.0534 | 29% |
| Er–Bi | 3.537 | 1 | 0.0034 | 0.0095 | 0.0183 | 0.0273 | 0.0408 | 0.0543 | 28% |
| Er–Bi | 3.544 | 1 | 0.0029 | 0.0072 | 0.0138 | 0.0205 | 0.0306 | 0.0407 | 24% |
| Er–Bi | 3.555 | 1 | 0.0035 | 0.0098 | 0.0189 | 0.0281 | 0.0421 | 0.0560 | 27% |
| Er–Bi | 3.557 | 1 | 0.0029 | 0.0073 | 0.0141 | 0.0209 | 0.0312 | 0.0416 | 23% |
| Er–Bi | 3.580 | 1 | 0.0030 | 0.0076 | 0.0146 | 0.0217 | 0.0324 | 0.0432 | 21% |
| Er–Bi | 3.586 | 1 | 0.0033 | 0.0088 | 0.0171 | 0.0254 | 0.0380 | 0.0506 | 35% |
| Er–Bi | 3.588 | 1 | 0.0033 | 0.0087 | 0.0168 | 0.0251 | 0.0375 | 0.0499 | 35% |
| Er–Bi | 3.601 | 1 | 0.0034 | 0.0091 | 0.0176 | 0.0262 | 0.0392 | 0.0522 | 33% |
| Er–Bi | 3.616 | 1 | 0.0034 | 0.0092 | 0.0178 | 0.0266 | 0.0398 | 0.0530 | 32% |
| Bi–Bi | 3.138 | 1 | 0.0018 | 0.0032 | 0.0059 | 0.0086 | 0.0129 | 0.0171 | 67% |
| Bi–Bi | 3.140 | 1 | 0.0018 | 0.0032 | 0.0059 | 0.0086 | 0.0128 | 0.0171 | 67% |
| Bi–Bi | 3.140 | 1 | 0.0018 | 0.0033 | 0.0060 | 0.0089 | 0.0133 | 0.0176 | 67% |
| Bi–Bi | 3.148 | 1 | 0.0018 | 0.0034 | 0.0062 | 0.0092 | 0.0137 | 0.0182 | 66% |
| Bi–Bi | 3.148 | 1 | 0.0018 | 0.0034 | 0.0062 | 0.0091 | 0.0136 | 0.0180 | 67% |
| Bi–Bi | 3.155 | 1 | 0.0019 | 0.0035 | 0.0064 | 0.0094 | 0.0139 | 0.0185 | 66% |
| Bi–Bi | 3.176 | 1 | 0.0023 | 0.0051 | 0.0097 | 0.0143 | 0.0214 | 0.0285 | 57% |
| Bi–Bi | 3.177 | 1 | 0.0023 | 0.0051 | 0.0097 | 0.0143 | 0.0214 | 0.0285 | 57% |
| Bi–Bi | 3.178 | 1 | 0.0023 | 0.0051 | 0.0097 | 0.0144 | 0.0215 | 0.0286 | 57% |
| Bi–Bi | 3.179 | 1 | 0.0020 | 0.0039 | 0.0072 | 0.0107 | 0.0159 | 0.0211 | 63% |
| Bi–Bi | 3.181 | 1 | 0.0023 | 0.0052 | 0.0099 | 0.0147 | 0.0219 | 0.0291 | 56% |
| Bi–Bi | 3.181 | 1 | 0.0023 | 0.0052 | 0.0098 | 0.0146 | 0.0218 | 0.0290 | 57% |
| Bi–Bi | 3.182 | 1 | 0.0023 | 0.0052 | 0.0099 | 0.0147 | 0.0219 | 0.0292 | 56% |
| Bi–Bi | 3.182 | 1 | 0.0020 | 0.0039 | 0.0072 | 0.0106 | 0.0158 | 0.0211 | 63% |
| Bi–Bi | 3.182 | 1 | 0.0023 | 0.0052 | 0.0098 | 0.0146 | 0.0218 | 0.0290 | 56% |
| Bi–Bi | 3.187 | 1 | 0.0023 | 0.0053 | 0.0100 | 0.0148 | 0.0222 | 0.0295 | 56% |
| Bi–Bi | 3.187 | 1 | 0.0020 | 0.0040 | 0.0074 | 0.0109 | 0.0163 | 0.0217 | 62% |
| Bi–Bi | 3.190 | 1 | 0.0020 | 0.0040 | 0.0075 | 0.0110 | 0.0164 | 0.0219 | 61% |
| Bi–Bi | 3.190 | 1 | 0.0020 | 0.0040 | 0.0075 | 0.0111 | 0.0166 | 0.0221 | 62% |
| Bi–Bi | 3.192 | 1 | 0.0020 | 0.0040 | 0.0074 | 0.0110 | 0.0163 | 0.0217 | 61% |
| Bi–Bi | 3.193 | 1 | 0.0020 | 0.0041 | 0.0076 | 0.0112 | 0.0168 | 0.0223 | 61% |
| Bi–Bi | 3.197 | 1 | 0.0021 | 0.0042 | 0.0078 | 0.0115 | 0.0171 | 0.0228 | 60% |
| Bi–Bi | 3.214 | 1 | 0.0023 | 0.0051 | 0.0097 | 0.0144 | 0.0215 | 0.0286 | 64% |
| Bi–Bi | 3.231 | 1 | 0.0024 | 0.0055 | 0.0104 | 0.0154 | 0.0230 | 0.0307 | 62% |
| Bi–Bi | 3.234 | 1 | 0.0024 | 0.0055 | 0.0105 | 0.0156 | 0.0233 | 0.0311 | 61% |
| Bi–Bi | 3.237 | 1 | 0.0025 | 0.0056 | 0.0106 | 0.0158 | 0.0235 | 0.0313 | 61% |
| Bi–Bi | 3.289 | 1 | 0.0020 | 0.0040 | 0.0074 | 0.0109 | 0.0162 | 0.0216 | 54% |
| Bi–Bi | 3.293 | 1 | 0.0020 | 0.0040 | 0.0074 | 0.0109 | 0.0162 | 0.0216 | 55% |
| Bi–Bi | 3.335 | 1 | 0.0027 | 0.0068 | 0.0130 | 0.0193 | 0.0289 | 0.0385 | 47% |
| Bi–Bi | 3.343 | 1 | 0.0028 | 0.0070 | 0.0134 | 0.0199 | 0.0298 | 0.0396 | 46% |
| Bi–Bi | 3.348 | 1 | 0.0043 | 0.0141 | 0.0276 | 0.0413 | 0.0618 | 0.0824 | 43% |
| Bi–Bi | 3.348 | 1 | 0.0043 | 0.0142 | 0.0278 | 0.0415 | 0.0622 | 0.0828 | 42% |
| Bi–Bi | 3.353 | 1 | 0.0044 | 0.0143 | 0.0281 | 0.0420 | 0.0629 | 0.0838 | 42% |
| Bi–Bi | 3.353 | 1 | 0.0044 | 0.0144 | 0.0281 | 0.0420 | 0.0629 | 0.0839 | 41% |
| Bi–Bi | 3.359 | 1 | 0.0022 | 0.0049 | 0.0093 | 0.0138 | 0.0205 | 0.0273 | 40% |
| Bi–Bi | 3.361 | 1 | 0.0027 | 0.0068 | 0.0130 | 0.0194 | 0.0289 | 0.0385 | 45% |
| Bi–Bi | 3.363 | 1 | 0.0028 | 0.0070 | 0.0134 | 0.0200 | 0.0299 | 0.0398 | 45% |
| Bi–Bi | 3.367 | 1 | 0.0022 | 0.0050 | 0.0095 | 0.0141 | 0.0210 | 0.0279 | 39% |
| Bi–Bi | 3.373 | 1 | 0.0045 | 0.0151 | 0.0296 | 0.0443 | 0.0664 | 0.0884 | 39% |
| Bi–Bi | 3.373 | 1 | 0.0031 | 0.0084 | 0.0162 | 0.0241 | 0.0361 | 0.0481 | 33% |
| Bi–Bi | 3.374 | 1 | 0.0031 | 0.0085 | 0.0165 | 0.0246 | 0.0367 | 0.0489 | 33% |
| Bi–Bi | 3.375 | 1 | 0.0046 | 0.0152 | 0.0298 | 0.0446 | 0.0668 | 0.0890 | 39% |
| Bi–Bi | 3.376 | 1 | 0.0032 | 0.0087 | 0.0167 | 0.0250 | 0.0373 | 0.0497 | 33% |
| Bi–Bi | 3.377 | 1 | 0.0032 | 0.0086 | 0.0167 | 0.0249 | 0.0373 | 0.0496 | 32% |
| Bi–Bi | 3.379 | 1 | 0.0046 | 0.0154 | 0.0302 | 0.0452 | 0.0677 | 0.0902 | 38% |
| Bi–Bi | 3.379 | 1 | 0.0032 | 0.0086 | 0.0167 | 0.0249 | 0.0373 | 0.0497 | 33% |
| Bi–Bi | 3.380 | 1 | 0.0031 | 0.0085 | 0.0164 | 0.0244 | 0.0366 | 0.0487 | 32% |
| Bi–Bi | 3.381 | 1 | 0.0032 | 0.0088 | 0.0169 | 0.0252 | 0.0378 | 0.0503 | 32% |
| Bi–Bi | 3.382 | 1 | 0.0046 | 0.0156 | 0.0305 | 0.0457 | 0.0684 | 0.0911 | 37% |
| Bi–Bi | 3.383 | 1 | 0.0032 | 0.0087 | 0.0169 | 0.0251 | 0.0376 | 0.0500 | 32% |
| Bi–Bi | 3.395 | 1 | 0.0031 | 0.0086 | 0.0167 | 0.0249 | 0.0372 | 0.0495 | 46% |
| Bi–Bi | 3.396 | 1 | 0.0032 | 0.0087 | 0.0168 | 0.0250 | 0.0374 | 0.0498 | 46% |
| Bi–Bi | 3.401 | 1 | 0.0032 | 0.0087 | 0.0167 | 0.0250 | 0.0373 | 0.0497 | 46% |
| Bi–Bi | 3.401 | 1 | 0.0031 | 0.0086 | 0.0167 | 0.0249 | 0.0372 | 0.0496 | 46% |
| Bi–Bi | 3.402 | 1 | 0.0031 | 0.0085 | 0.0164 | 0.0244 | 0.0365 | 0.0486 | 47% |
| Bi–Bi | 3.403 | 1 | 0.0031 | 0.0085 | 0.0164 | 0.0244 | 0.0365 | 0.0487 | 47% |
| Bi–Bi | 3.407 | 1 | 0.0031 | 0.0085 | 0.0165 | 0.0245 | 0.0367 | 0.0489 | 47% |
| Bi–Bi | 3.408 | 1 | 0.0031 | 0.0085 | 0.0165 | 0.0246 | 0.0368 | 0.0490 | 46% |

Where a shell is narrow, a measurement sees its thermal σ² and the static variance of its lengths added together. By kind, and split at any gap of over 0.2 Å, these are:

| Pair | Contacts in the primitive cell | Mean length (Å) | Static variance (Å²) | Thermal σ² at 20 K (Å²) | At 300 K | Range of lengths (Å) | Range of σ² at 300 K |
| --- | --- | --- | --- | --- | --- | --- | --- |
| Er–Sb | 19 | 3.116 | 0.0043 | 0.0021 | 0.0083 | 3.045 to 3.305 | 0.0070 to 0.0135 |
| Bi–Sb | 10 | 3.270 | 0.0094 | 0.0025 | 0.0138 | 3.080 to 3.346 | 0.0096 to 0.0158 |
| Er–Bi | 93 | 3.302 | 0.0240 | 0.0023 | 0.0133 | 3.092 to 3.616 | 0.0071 to 0.0281 |
| Bi–Bi | 58 | 3.286 | 0.0095 | 0.0028 | 0.0205 | 3.138 to 3.408 | 0.0086 to 0.0457 |

### Pair distribution

Every pair within 13.5 Å adds a Gaussian of variance σ² at its distance. With ρᵢⱼ(r) the pairs of two elements per Å and per atom, each counted from both of its atoms, ρ the atoms per Å³ and w an element's weight, G(r) = Σ wᵢ·wⱼ·ρᵢⱼ(r)/(⟨w⟩²·r) − 4πr·ρ. Here ρ = 1/30.116. For X-rays w is taken as the atomic number, and for neutrons it is the natural element's scattering length in pymatgen's table. At 300 K, in 1/Å²:

| r (Å) | X-rays | neutrons |
| --- | --- | --- |
| 1.20 | −0.50 | −0.50 |
| 1.30 | −0.54 | −0.54 |
| 1.40 | −0.58 | −0.58 |
| 1.50 | −0.63 | −0.63 |
| 1.60 | −0.67 | −0.67 |
| 1.70 | −0.71 | −0.71 |
| 1.80 | −0.75 | −0.75 |
| 1.90 | −0.79 | −0.79 |
| 2.00 | −0.83 | −0.83 |
| 2.10 | −0.88 | −0.88 |
| 2.20 | −0.92 | −0.92 |
| 2.30 | −0.96 | −0.96 |
| 2.40 | −1.00 | −1.00 |
| 2.50 | −1.04 | −1.04 |
| 2.60 | −1.08 | −1.08 |
| 2.70 | −1.12 | −1.12 |
| 2.80 | −1.15 | −1.15 |
| 2.90 | −0.98 | −0.97 |
| 3.00 | 0.28 | 0.33 |
| 3.10 | 2.99 | 3.09 |
| 3.20 | 4.13 | 4.21 |
| 3.30 | 2.91 | 2.93 |
| 3.40 | 1.75 | 1.74 |
| 3.50 | 0.95 | 0.94 |
| 3.60 | 0.31 | 0.29 |
| 3.70 | −0.11 | −0.15 |
| 3.80 | −0.34 | −0.38 |
| 3.90 | −0.42 | −0.45 |
| 4.00 | −0.32 | −0.33 |
| 4.10 | 0.00 | −0.01 |
| 4.20 | 0.39 | 0.38 |
| 4.30 | 0.44 | 0.44 |
| 4.40 | −0.02 | −0.01 |
| 4.50 | −0.63 | −0.63 |
| 4.60 | −1.04 | −1.04 |
| 4.70 | −1.16 | −1.19 |
| 4.80 | −1.15 | −1.19 |
| 4.90 | −1.13 | −1.18 |
| 5.00 | −1.13 | −1.17 |
| 5.10 | −1.00 | −1.03 |
| 5.20 | −0.61 | −0.62 |
| 5.30 | −0.04 | −0.01 |
| 5.40 | 0.43 | 0.51 |
| 5.50 | 0.59 | 0.69 |
| 5.60 | 0.56 | 0.63 |
| 5.70 | 0.49 | 0.55 |
| 5.80 | 0.37 | 0.42 |
| 5.90 | 0.30 | 0.32 |
| 6.00 | 0.39 | 0.38 |
| 6.10 | 0.34 | 0.32 |
| 6.20 | −0.03 | −0.04 |
| 6.30 | −0.30 | −0.31 |
| 6.40 | −0.23 | −0.26 |
| 6.50 | −0.04 | −0.09 |
| 6.60 | 0.30 | 0.26 |
| 6.70 | 0.96 | 0.95 |
| 6.80 | 1.53 | 1.55 |
| 6.90 | 1.47 | 1.47 |
| 7.00 | 0.94 | 0.92 |
| 7.10 | 0.30 | 0.28 |
| 7.20 | −0.31 | −0.33 |
| 7.30 | −0.75 | −0.75 |
| 7.40 | −0.86 | −0.86 |
| 7.50 | −0.86 | −0.86 |
| 7.60 | −0.88 | −0.90 |
| 7.70 | −0.86 | −0.89 |
| 7.80 | −0.80 | −0.85 |
| 7.90 | −0.78 | −0.83 |
| 8.00 | −0.71 | −0.74 |

### Kinetic energies and isotopes

An atom's kinetic energy K is half of its share of every mode's energy, and its mean force constant is its mass times its mean square angular frequency. K exceeds the classical 3kT/2 by an amount that, when hot, goes as the force constant over the mass, so among one element's sites the stiffest draws the heavy isotopes most. Modes too soft to count elsewhere are given their classical energy here. For a nominal isotope one unit heavier than the element's mean mass m, whether or not it has one, ln β = (K/kT − 3/2)/(m + 1), to first order in the mass. For the first site below at 300 K that is (39.660/25.852 − 1.5)/(121.76 + 1) = 0.28×10⁻³. Between two phases at equilibrium the difference of their 1000 ln β is the vibrational part of the fractionation, per thousand. In the heaviest elements the nucleus's size matters more.

| Element | Atoms | Nearest neighbour (Å) | K at 20 K (meV) | K at 300 K | K at 600 K | Force constant (N/m) | 1000 ln β at 300 K | At 600 K |
| --- | --- | --- | --- | --- | --- | --- | --- | --- |
| Sb | 1 | 3.080 | 9.850 | 39.660 | 77.999 | 86 | 0.28 | 0.07 |
| Sb | 1 | 3.045 | 10.377 | 39.770 | 78.055 | 96 | 0.31 | 0.08 |
| Sb | 1 | 3.049 | 10.181 | 39.730 | 78.034 | 92 | 0.30 | 0.08 |
| Sb | 1 | 3.048 | 10.370 | 39.768 | 78.053 | 96 | 0.31 | 0.08 |
| Er | 1 | 3.136 | 8.017 | 39.386 | 77.861 | 81 | 0.14 | 0.04 |
| Er | 1 | 3.094 | 8.775 | 39.490 | 77.913 | 95 | 0.16 | 0.04 |
| Er | 1 | 3.048 | 8.725 | 39.488 | 77.912 | 95 | 0.16 | 0.04 |
| Er | 1 | 3.090 | 8.828 | 39.500 | 77.918 | 96 | 0.17 | 0.04 |
| Er | 1 | 3.045 | 8.727 | 39.491 | 77.914 | 95 | 0.16 | 0.04 |
| Er | 1 | 3.133 | 8.013 | 39.385 | 77.860 | 81 | 0.14 | 0.03 |
| Er | 1 | 3.137 | 7.995 | 39.381 | 77.858 | 80 | 0.14 | 0.03 |
| Er | 1 | 3.089 | 8.822 | 39.497 | 77.917 | 96 | 0.17 | 0.04 |
| Er | 1 | 3.051 | 8.748 | 39.492 | 77.915 | 95 | 0.16 | 0.04 |
| Er | 1 | 3.100 | 8.814 | 39.494 | 77.915 | 95 | 0.16 | 0.04 |
| Er | 1 | 3.049 | 8.661 | 39.481 | 77.909 | 94 | 0.16 | 0.04 |
| Er | 1 | 3.141 | 7.990 | 39.380 | 77.858 | 80 | 0.14 | 0.03 |
| Bi | 1 | 3.167 | 7.186 | 39.259 | 77.797 | 80 | 0.09 | 0.02 |
| Bi | 1 | 3.181 | 5.231 | 39.015 | 77.675 | 39 | 0.04 | 0.01 |
| Bi | 1 | 3.231 | 5.049 | 38.989 | 77.662 | 35 | 0.04 | 0.01 |
| Bi | 1 | 3.182 | 5.664 | 39.057 | 77.696 | 46 | 0.05 | 0.01 |
| Bi | 1 | 3.136 | 7.429 | 39.295 | 77.815 | 86 | 0.10 | 0.02 |
| Bi | 1 | 3.082 | 6.138 | 39.118 | 77.726 | 57 | 0.06 | 0.02 |
| Bi | 1 | 3.234 | 5.128 | 38.997 | 77.666 | 36 | 0.04 | 0.01 |
| Bi | 1 | 3.348 | 4.822 | 38.968 | 77.651 | 31 | 0.03 | 0.01 |
| Bi | 1 | 3.176 | 5.236 | 39.016 | 77.675 | 39 | 0.04 | 0.01 |
| Bi | 1 | 3.092 | 7.759 | 39.341 | 77.838 | 94 | 0.10 | 0.03 |
| Bi | 1 | 3.140 | 6.146 | 39.116 | 77.726 | 56 | 0.06 | 0.02 |
| Bi | 1 | 3.141 | 7.369 | 39.284 | 77.810 | 84 | 0.09 | 0.02 |
| Bi | 1 | 3.193 | 5.534 | 39.042 | 77.688 | 44 | 0.05 | 0.01 |
| Bi | 1 | 3.143 | 7.147 | 39.268 | 77.802 | 81 | 0.09 | 0.02 |
| Bi | 1 | 3.166 | 7.203 | 39.261 | 77.798 | 80 | 0.09 | 0.02 |
| Bi | 1 | 3.140 | 7.614 | 39.314 | 77.825 | 89 | 0.10 | 0.02 |
| Bi | 1 | 3.138 | 7.658 | 39.320 | 77.828 | 90 | 0.10 | 0.03 |
| Bi | 1 | 3.150 | 7.334 | 39.283 | 77.809 | 84 | 0.09 | 0.02 |
| Bi | 1 | 3.177 | 5.298 | 39.023 | 77.678 | 41 | 0.05 | 0.01 |
| Bi | 1 | 3.214 | 5.075 | 38.992 | 77.663 | 36 | 0.04 | 0.01 |
| Bi | 1 | 3.179 | 5.635 | 39.054 | 77.694 | 46 | 0.05 | 0.01 |
| Bi | 1 | 3.149 | 7.322 | 39.276 | 77.806 | 83 | 0.09 | 0.02 |
| Bi | 1 | 3.080 | 6.222 | 39.129 | 77.732 | 58 | 0.06 | 0.02 |
| Bi | 1 | 3.237 | 5.107 | 38.995 | 77.664 | 36 | 0.04 | 0.01 |
| Bi | 1 | 3.348 | 4.794 | 38.965 | 77.649 | 31 | 0.03 | 0.01 |
| Bi | 1 | 3.181 | 5.217 | 39.013 | 77.674 | 39 | 0.04 | 0.01 |
| Bi | 1 | 3.148 | 6.149 | 39.116 | 77.726 | 56 | 0.06 | 0.02 |
| Bi | 1 | 3.133 | 7.457 | 39.299 | 77.817 | 87 | 0.10 | 0.02 |
| Bi | 1 | 3.187 | 5.616 | 39.052 | 77.693 | 45 | 0.05 | 0.01 |
| Bi | 1 | 3.142 | 7.137 | 39.266 | 77.801 | 81 | 0.09 | 0.02 |
| Bi | 1 | 3.164 | 7.225 | 39.264 | 77.799 | 81 | 0.09 | 0.02 |
| Bi | 1 | 3.131 | 7.737 | 39.335 | 77.835 | 93 | 0.10 | 0.03 |

## Limits

As a test, six supercells were drawn from the harmonic phonons' own distribution of displacements, with zero-point motion. This is the rms force that the harmonic constants miss in them, as a share of the whole, at the first of 100, 300 and 600 K where it passes 40%. The test's supercell is smaller than the phonons', and has harmonic constants of its own. A large share need not shift an element's mean frequency much.

| T (K) | All atoms of ordering F1-1 | Sb | Er | Bi |
| --- | --- | --- | --- | --- |
| 600 | 41% | 31% | 32% | 46% |

| T (K) | All atoms of ordering F1-9 | Sb | Er | Bi |
| --- | --- | --- | --- | --- |
| 600 | 41% | 32% | 33% | 45% |

The motion is harmonic, so the peaks are symmetric. These values have no error bar of their own. With the force constants interpolated between the supercell's own wave vectors, ordering F1-1 has imaginary modes down to 0.15i THz, which are left out of any sum that meets them. At q = (−1/2, 1/2, 0) in the conventional cell's reciprocal axes, interpolation gives 0.15i THz, and a supercell that holds that wave vector gives 0.10i THz. That is too slight to show an instability. With the force constants interpolated between the supercell's own wave vectors, ordering F1-9 has imaginary modes down to 0.03i THz, which are left out of any sum that meets them. They may be artefacts of that interpolation. In ordering F1-1 41% of the rms force at 600 K isn't harmonic, so its values at that temperature and above are rough. In ordering F1-9 41% of the rms force at 600 K isn't harmonic, so its values at that temperature and above are rough.
